# The search for the structures of Ba5VSe4N2

The nominal charges in Ba5VSe4N2 are Ba +2, V +4, Se -2 and N -3. A search relaxed 31092 starts, in cells of up to 60 atoms, and found 3163 distinct states, numbered from the lowest. These energies come from a learned interatomic potential, not from DFT, and are for static structures at zero pressure. They are in meV per atom above the lowest state. A structure is given by its space group, its conventional cell in Å and degrees, and one atom of each site, with its Wyckoff position and fractional coordinates. Wave vectors and meshes refer to the primitive cell that was calculated, which isn't always the one printed. An atom's neighbours are those within 1.2 times the distance of its nearest, with each distance scaled by the two atoms' covalent radii, and any within the sum of those radii.

## The course of the search

Of the states, 3 lie within 5 meV/atom of the lowest, 12 within 10, 64 within 25, 200 within 50 and 938 within 100. After the first search, 3 more lineages each began from starts of their own, and then all were merged. Before the merger the first search ended at 0.0 meV/atom, and the others at 0.0, 0.0 and 0.0. Of the single starts from known types or random cells, 1 relaxed straight to the lowest state, or were merged with one that did; a search can also get there by changing other states. Within 50 meV/atom of it, starts reached 200 states, 81 of them only once and 21 twice. By the Chao1 estimate about 147 more in that range were missed.

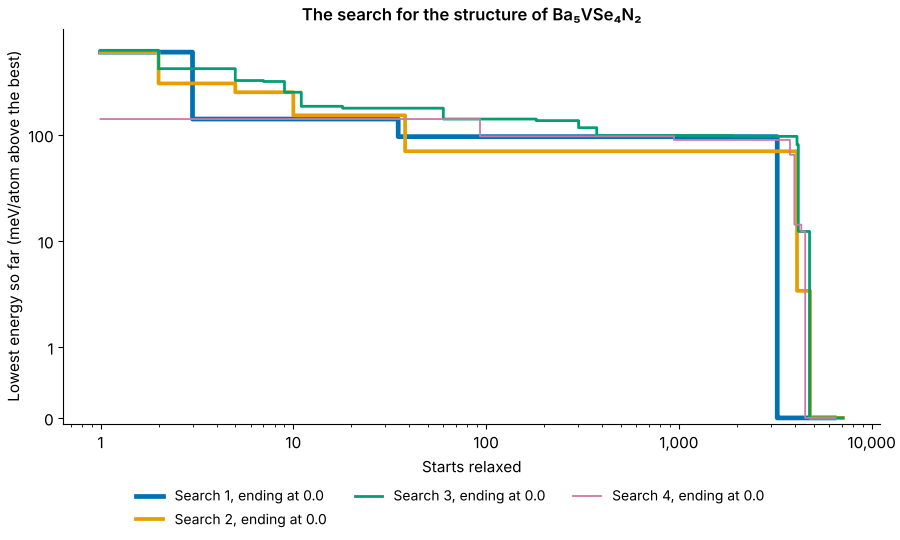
The lowest energy against the number of starts in 4 independent searches, which ended at 0.0, 0.0, 0.0 and 0.0 meV/atom above the lowest state. They were then merged, and 3,960 more starts, not shown, found nothing lower. The energy axis is linear up to 1 meV/atom and logarithmic above.

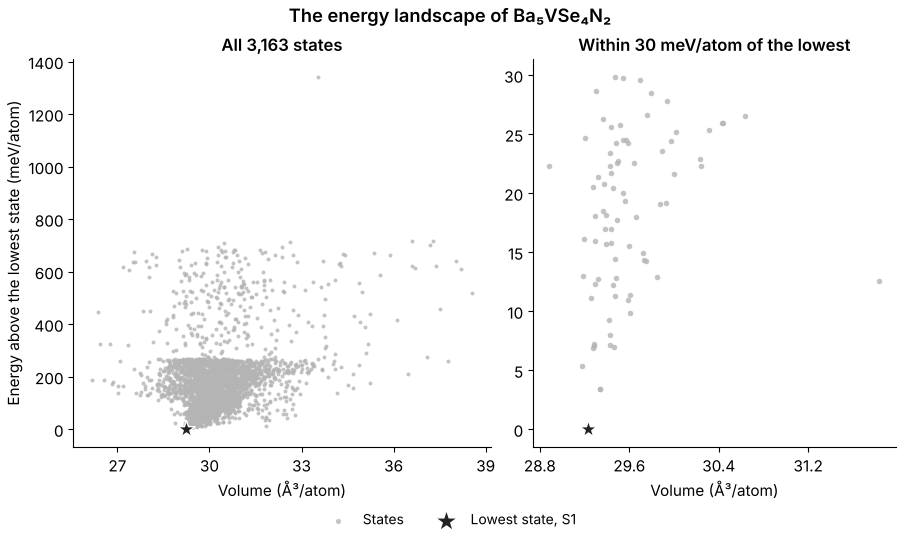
The energy and volume of the 3,163 states that the search relaxed fully, of which 79 lie within 30 meV/atom of the lowest. The lowest, S1, has space group P21 and 29.23 Å³/atom. Only the lower starts were followed to the end, so high states are under-counted.

## The low-lying structures

S1, with 24 atoms in the cell that was calculated:
P21; a 6.621, b 6.396, c 16.590, α 90.0, β 93.1, γ 90.0
Ba 2a 0.713 0.977 0.305
Ba 2a 0.754 0.477 0.493
Ba 2a 0.342 0.974 0.905
Ba 2a 0.773 0.980 0.709
Ba 2a 0.830 0.495 0.875
V 2a 0.139 0.484 0.028
Se 2a 0.271 0.976 0.708
Se 2a 0.362 0.474 0.903
Se 2a 0.745 0.977 0.502
Se 2a 0.787 0.478 0.686
N 2a 0.252 0.464 0.124
N 2a 0.993 0.237 0.998
Ba has 6 Se/N at 2.76–3.63 Å (uncounted ones from 3.31); V has 4 Se/N at 1.73–2.60 Å.
Volume 29.23 Å³/atom. Energy 0.0 meV/atom.
By those neighbours, the Ba polyhedra share corners and edges with one another and form a three-dimensional network; the V polyhedra share corners with one another and form chains. All the bonds between cations and anions together form a three-dimensional network.

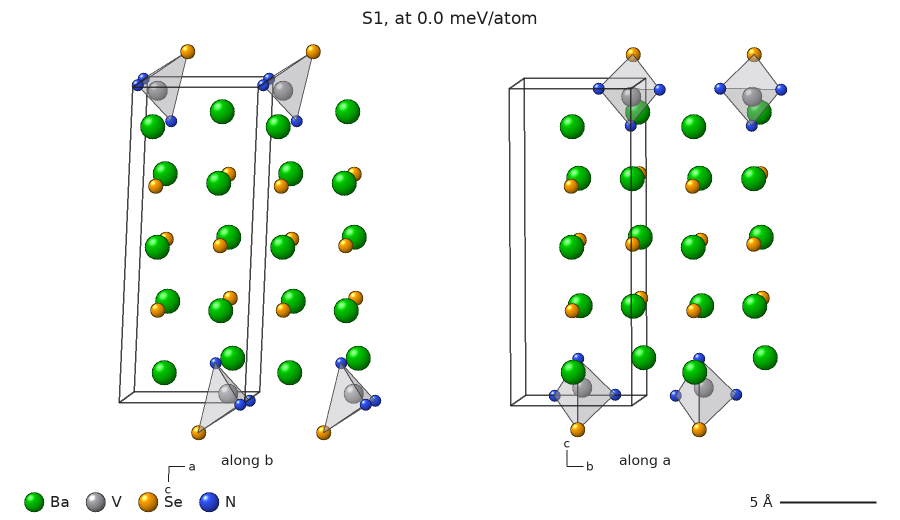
S1, at 0.0 meV/atom, seen along b (left) and along a (right), with its conventional cell outlined. Polyhedra are drawn round V, and the bonds of Ba are left out.

S2, with 24 atoms in the cell that was calculated:
C2; a 33.562, b 6.402, c 6.621, α 90.0, β 98.1, γ 90.0
Ba 2a 0.000 0.504 0.000
Ba 2b 0.000 0.005 0.500
Ba 4c 0.396 0.502 0.920
Ba 4c 0.402 0.005 0.437
Ba 4c 0.312 0.986 0.888
Ba 4c 0.298 0.507 0.391
V 4c 0.236 0.996 0.125
Se 2a 0.000 0.004 0.000
Se 4c 0.405 0.003 0.940
Se 4c 0.298 0.008 0.407
Se 4c 0.102 0.005 0.579
Se 2b 0.000 0.505 0.500
N 4c 0.249 0.743 0.007
N 4c 0.188 0.015 0.191
Ba has 6 Se/N at 2.75–3.69 Å (uncounted ones from 3.34); V has 4 Se/N at 1.74–2.60 Å.
Volume 29.34 Å³/atom. Energy +3.4 meV/atom.
By those neighbours, the Ba polyhedra share corners and edges with one another and form a three-dimensional network; the V polyhedra share corners with one another and form chains. All the bonds between cations and anions together form a three-dimensional network.

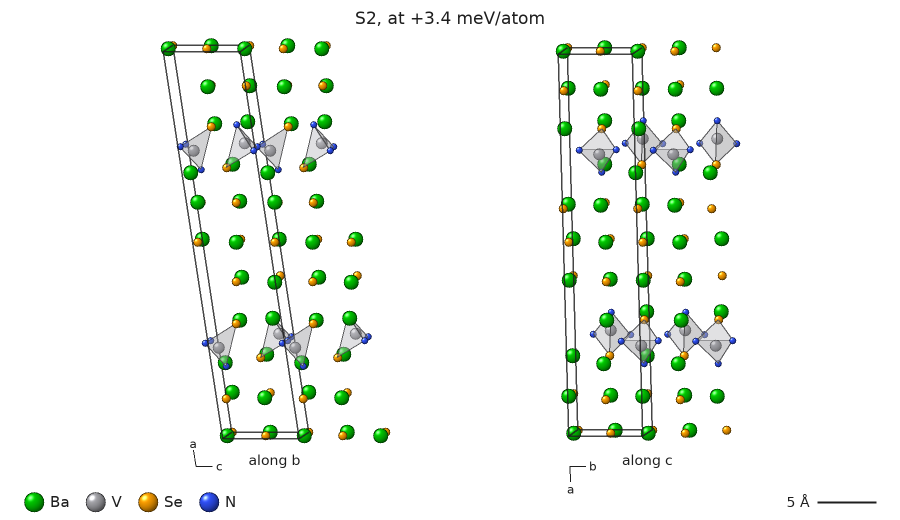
S2, at +3.4 meV/atom, seen along b (left) and along c (right), with its conventional cell outlined. Polyhedra are drawn round V, and the bonds of Ba are left out.

S3, with 24 atoms in the cell that was calculated:
C2/m; a 33.565, b 6.398, c 6.624, α 90.0, β 98.1, γ 90.0
Ba 2d 0.000 0.500 0.500
Ba 2a 0.000 0.000 0.000
Ba 4i 0.396 0.500 0.420
Ba 4i 0.402 0.000 0.937
Ba 4i 0.311 0.000 0.388
Ba 4i 0.299 0.500 0.891
V 4i 0.236 0.000 0.625
Se 2c 0.000 0.000 0.500
Se 4i 0.405 0.000 0.440
Se 4i 0.298 0.000 0.907
Se 4i 0.102 0.000 0.080
Se 2b 0.000 0.500 0.000
N 4f 0.250 0.750 0.500
N 4i 0.188 0.000 0.691
Ba has 5 to 7 Se/N at 2.74–3.69 Å (uncounted ones from 3.24); V has 4 Se/N at 1.73–2.60 Å.
Volume 29.34 Å³/atom. Energy +3.5 meV/atom.
By those neighbours, the Ba polyhedra share corners, edges and faces with one another and form a three-dimensional network; the V polyhedra share corners with one another and form chains. All the bonds between cations and anions together form a three-dimensional network.

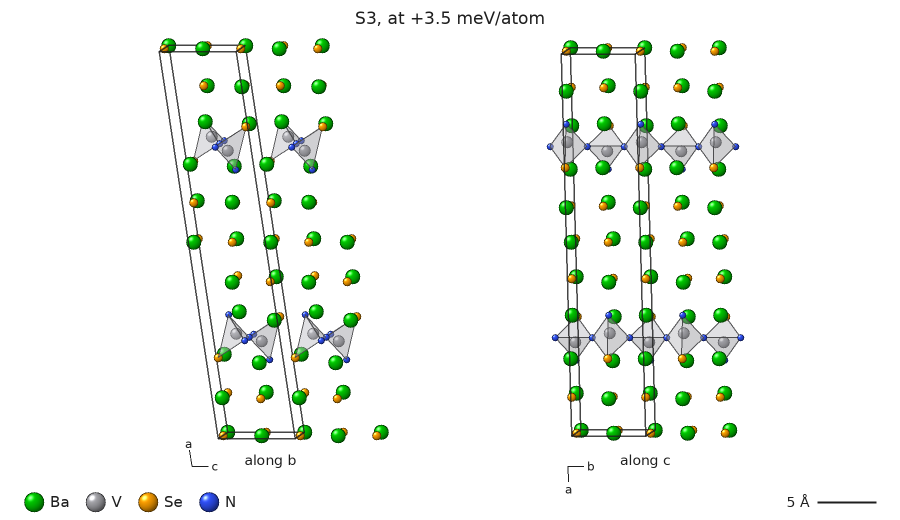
S3, at +3.5 meV/atom, seen along b (left) and along c (right), with its conventional cell outlined. Polyhedra are drawn round V, and the bonds of Ba are left out.

S4, with 48 atoms in the cell that was calculated:
P1; a 6.495, b 6.495, c 33.226, α 91.6, β 91.6, γ 90.0
Ba 0.099 0.999 0.486
Ba 0.035 0.974 0.287
Ba 0.226 0.921 0.177
Ba 0.156 0.052 0.677
Ba 0.159 0.414 0.886
Ba 0.171 0.925 0.986
Ba 0.179 0.436 0.093
Ba 0.135 0.861 0.787
Ba 0.109 0.519 0.587
Ba 0.074 0.486 0.391
Ba 0.595 0.495 0.493
Ba 0.541 0.439 0.302
Ba 0.732 0.460 0.192
Ba 0.693 0.940 0.087
Ba 0.655 0.901 0.891
Ba 0.669 0.423 0.993
Ba 0.674 0.366 0.802
Ba 0.621 0.558 0.692
Ba 0.617 0.005 0.593
Ba 0.588 0.977 0.386
V 0.150 0.345 0.753
V 0.248 0.445 0.225
V 0.646 0.074 0.725
V 0.519 0.949 0.253
Se 0.168 0.426 0.989
Se 0.120 0.578 0.691
Se 0.114 0.018 0.582
Se 0.089 0.985 0.386
Se 0.094 0.500 0.489
Se 0.015 0.475 0.288
Se 0.192 0.937 0.082
Se 0.153 0.915 0.886
Se 0.672 0.922 0.989
Se 0.634 0.841 0.788
Se 0.609 0.504 0.593
Se 0.575 0.481 0.396
Se 0.600 0.994 0.489
Se 0.752 0.961 0.191
Se 0.678 0.441 0.093
Se 0.658 0.402 0.896
N 0.124 0.447 0.802
N 0.401 0.223 0.741
N 0.370 0.194 0.238
N 0.145 0.471 0.177
N 0.900 0.196 0.738
N 0.606 0.971 0.677
N 0.397 0.694 0.241
N 0.622 0.989 0.302
Ba has 6 Se/N at 2.74–3.64 Å (uncounted ones from 3.35); V has 4 Se/N at 1.73–2.61 Å.
Volume 29.18 Å³/atom. Energy +5.3 meV/atom.
By those neighbours, the Ba polyhedra share corners and edges with one another and form a three-dimensional network; the V polyhedra share corners with one another and form chains. All the bonds between cations and anions together form a three-dimensional network.

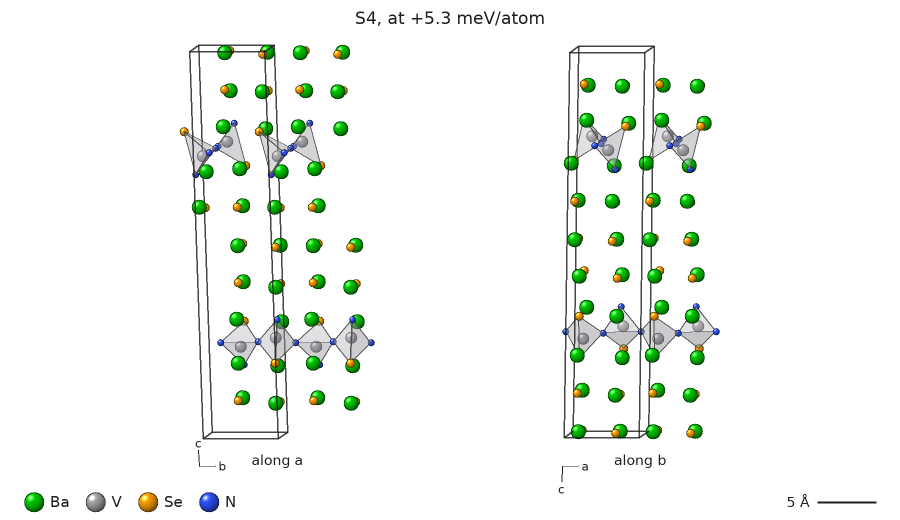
S4, at +5.3 meV/atom, seen along a (left) and along b (right), with its conventional cell outlined. Polyhedra are drawn round V, and the bonds of Ba are left out.

S5, with 48 atoms in the cell that was calculated:
Cc; a 34.360, b 9.190, c 9.207, α 90.0, β 104.8, γ 90.0
Ba 4a 0.676 0.501 0.591
Ba 4a 0.578 0.251 0.250
Ba 4a 0.981 0.521 0.904
Ba 4a 0.867 0.503 0.768
Ba 4a 0.780 0.747 0.440
Ba 4a 0.676 0.999 0.591
Ba 4a 0.580 0.251 0.745
Ba 4a 0.977 0.995 0.897
Ba 4a 0.865 0.058 0.778
Ba 4a 0.780 0.748 0.940
V 4a 0.909 0.803 0.614
V 4a 0.906 0.795 0.014
Se 4a 0.577 0.004 0.997
Se 4a 0.679 0.750 0.342
Se 4a 0.980 0.742 0.169
Se 4a 0.773 0.502 0.684
Se 4a 0.577 0.496 0.996
Se 4a 0.677 0.750 0.844
Se 4a 0.983 0.739 0.639
Se 4a 0.773 0.998 0.683
N 4a 0.870 0.711 0.487
N 4a 0.910 0.996 0.572
N 4a 0.908 0.775 0.818
N 4a 0.865 0.715 0.061
Ba has 4 to 8 Se/N at 2.75–3.40 Å (uncounted ones from 3.23); V has 4 Se/N at 1.74–2.62 Å.
Volume 29.27 Å³/atom. Energy +6.9 meV/atom.
By those neighbours, the Ba polyhedra share corners, edges and faces with one another and form a three-dimensional network; the V polyhedra share corners with one another and form chains. All the bonds between cations and anions together form a three-dimensional network.

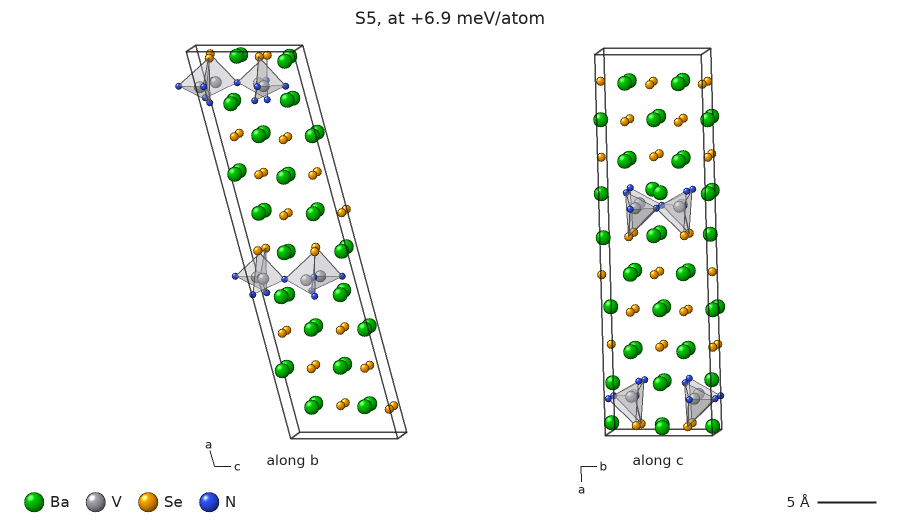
S5, at +6.9 meV/atom, seen along b (left) and along c (right), with its conventional cell outlined. Polyhedra are drawn round V, and the bonds of Ba are left out.

S6, with 48 atoms in the cell that was calculated:
P1; a 6.411, b 6.665, c 33.100, α 90.0, β 90.0, γ 90.0
Ba 0.044 0.033 0.495
Ba 0.042 0.893 0.203
Ba 0.541 0.041 0.385
Ba 0.542 0.538 0.494
Ba 0.544 0.400 0.992
Ba 0.090 0.314 0.281
Ba 0.544 0.400 0.187
Ba 0.591 0.625 0.307
Ba 0.042 0.532 0.402
Ba 0.044 0.397 0.092
Ba 0.044 0.896 0.998
Ba 0.047 0.073 0.697
Ba 0.026 0.873 0.807
Ba 0.542 0.903 0.891
Ba 0.544 0.045 0.591
Ba 0.544 0.899 0.095
Ba 0.526 0.559 0.684
Ba 0.547 0.359 0.792
Ba 0.045 0.389 0.896
Ba 0.041 0.532 0.600
V 0.558 0.064 0.272
V 0.058 0.876 0.318
V 0.538 0.851 0.759
V 0.038 0.582 0.731
Se 0.544 0.038 0.491
Se 0.545 0.897 0.200
Se 0.044 0.034 0.391
Se 0.044 0.897 0.100
Se 0.042 0.534 0.499
Se 0.042 0.405 0.189
Se 0.540 0.528 0.398
Se 0.544 0.398 0.089
Se 0.544 0.900 0.995
Se 0.547 0.087 0.696
Se 0.043 0.888 0.902
Se 0.044 0.031 0.596
Se 0.044 0.395 0.994
Se 0.047 0.342 0.793
Se 0.545 0.405 0.891
Se 0.542 0.546 0.590
N 0.822 0.984 0.292
N 0.520 0.316 0.263
N 0.322 0.958 0.298
N 0.020 0.623 0.325
N 0.785 0.710 0.744
N 0.558 0.953 0.807
N 0.284 0.723 0.746
N 0.057 0.479 0.684
Ba has 5 or 6 Se/N at 2.56–3.67 Å (uncounted ones from 3.32); V has 4 Se/N at 1.72–2.63 Å.
Volume 29.47 Å³/atom. Energy +7.0 meV/atom.
By those neighbours, the Ba polyhedra share corners and edges with one another and form a three-dimensional network; the V polyhedra share corners with one another and form chains. All the bonds between cations and anions together form a three-dimensional network.

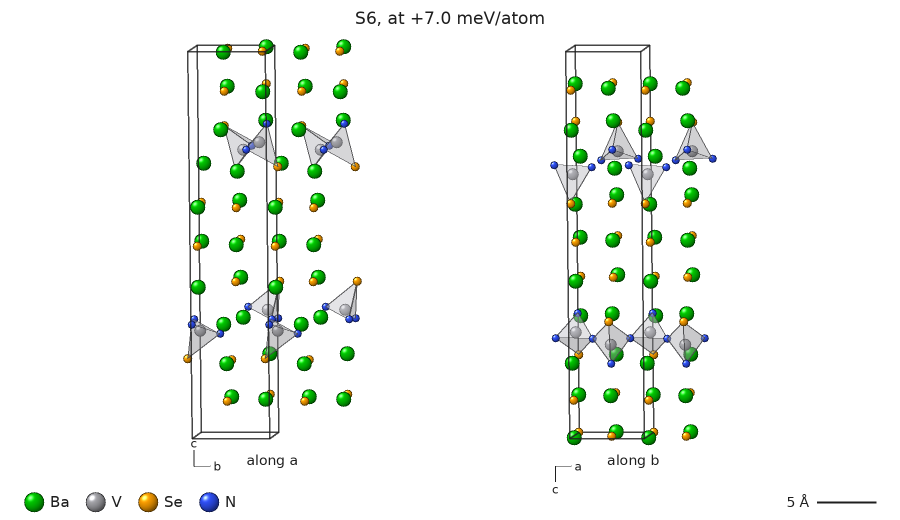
S6, at +7.0 meV/atom, seen along a (left) and along b (right), with its conventional cell outlined. Polyhedra are drawn round V, and the bonds of Ba are left out.

S7, with 48 atoms in the cell that was calculated:
P1; a 6.401, b 6.610, c 33.237, α 88.3, β 89.5, γ 90.0
Ba 0.963 0.020 0.498
Ba 0.994 0.955 0.802
Ba 0.942 0.036 0.690
Ba 0.458 0.009 0.603
Ba 0.491 0.981 0.902
Ba 0.463 0.525 0.502
Ba 0.495 0.520 0.804
Ba 0.443 0.454 0.692
Ba 0.958 0.509 0.602
Ba 0.991 0.463 0.902
Ba 0.987 0.953 0.999
Ba 0.969 0.088 0.299
Ba 0.996 0.902 0.189
Ba 0.484 0.948 0.105
Ba 0.467 0.046 0.403
Ba 0.486 0.462 0.003
Ba 0.490 0.577 0.313
Ba 0.474 0.391 0.203
Ba 0.981 0.433 0.099
Ba 0.970 0.532 0.397
V 0.445 0.900 0.731
V 0.945 0.584 0.731
V 0.483 0.877 0.237
V 0.982 0.602 0.264
Se 0.463 0.026 0.501
Se 0.494 0.026 0.804
Se 0.959 0.006 0.596
Se 0.992 0.961 0.900
Se 0.963 0.519 0.500
Se 0.995 0.448 0.805
Se 0.459 0.513 0.599
Se 0.492 0.483 0.903
Se 0.487 0.963 0.002
Se 0.469 0.108 0.298
Se 0.983 0.933 0.094
Se 0.967 0.030 0.397
Se 0.986 0.452 0.001
Se 0.973 0.373 0.202
Se 0.481 0.450 0.103
Se 0.469 0.546 0.406
N 0.205 0.757 0.735
N 0.472 0.055 0.688
N 0.705 0.727 0.735
N 0.970 0.437 0.689
N 0.235 0.732 0.251
N 0.465 0.984 0.188
N 0.735 0.747 0.249
N 0.959 0.496 0.313
Ba has 5 to 7 Se/N at 2.65–3.67 Å (uncounted ones from 3.31); V has 4 Se/N at 1.73–2.62 Å.
Volume 29.29 Å³/atom. Energy +7.1 meV/atom.
By those neighbours, the Ba polyhedra share corners, edges and faces with one another and form a three-dimensional network; the V polyhedra share corners with one another and form chains. All the bonds between cations and anions together form a three-dimensional network.

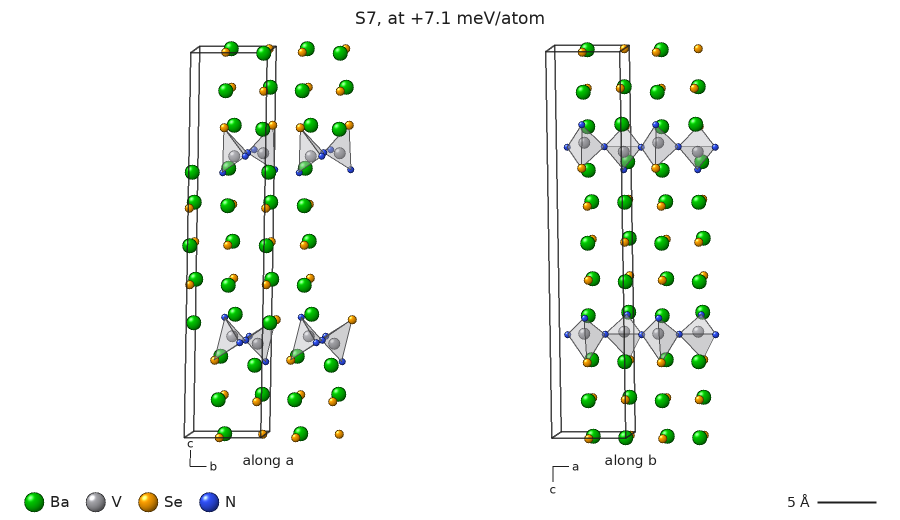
S7, at +7.1 meV/atom, seen along a (left) and along b (right), with its conventional cell outlined. Polyhedra are drawn round V, and the bonds of Ba are left out.

S8, with 48 atoms in the cell that was calculated:
P1; a 9.199, b 9.201, c 17.698, α 76.2, β 76.5, γ 90.0
Ba 0.904 0.318 0.348
Ba 0.733 0.154 0.167
Ba 0.079 0.492 0.949
Ba 0.244 0.664 0.734
Ba 0.063 0.975 0.560
Ba 0.402 0.317 0.353
Ba 0.741 0.656 0.156
Ba 0.582 0.506 0.957
Ba 0.804 0.634 0.738
Ba 0.069 0.482 0.536
Ba 0.404 0.819 0.350
Ba 0.241 0.661 0.150
Ba 0.591 0.004 0.952
Ba 0.687 0.143 0.725
Ba 0.558 0.474 0.559
Ba 0.901 0.818 0.354
Ba 0.243 0.159 0.152
Ba 0.059 0.001 0.964
Ba 0.235 0.145 0.741
Ba 0.556 0.971 0.561
V 0.497 0.402 0.805
V 0.500 0.806 0.808
V 0.898 0.908 0.812
V 0.877 0.293 0.837
Se 0.492 0.908 0.152
Se 0.153 0.067 0.352
Se 0.323 0.762 0.951
Se 0.821 0.233 0.540
Se 0.989 0.908 0.157
Se 0.153 0.570 0.348
Se 0.333 0.248 0.943
Se 0.310 0.231 0.549
Se 0.995 0.408 0.150
Se 0.651 0.566 0.354
Se 0.816 0.245 0.985
Se 0.313 0.726 0.545
Se 0.487 0.409 0.155
Se 0.647 0.064 0.361
Se 0.839 0.741 0.962
Se 0.817 0.725 0.550
N 0.458 0.351 0.723
N 0.687 0.343 0.820
N 0.487 0.601 0.804
N 0.444 0.931 0.730
N 0.683 0.859 0.816
N 0.021 0.865 0.731
N 0.925 0.102 0.822
N 0.012 0.441 0.800
Ba has 4 to 7 Se/N at 2.71–3.48 Å (uncounted ones from 3.31); V has 4 Se/N at 1.74–2.67 Å.
Volume 29.43 Å³/atom. Energy +7.1 meV/atom.
By those neighbours, the Ba polyhedra share corners, edges and faces with one another and form a three-dimensional network; the V polyhedra share corners with one another and form chains. All the bonds between cations and anions together form a three-dimensional network.

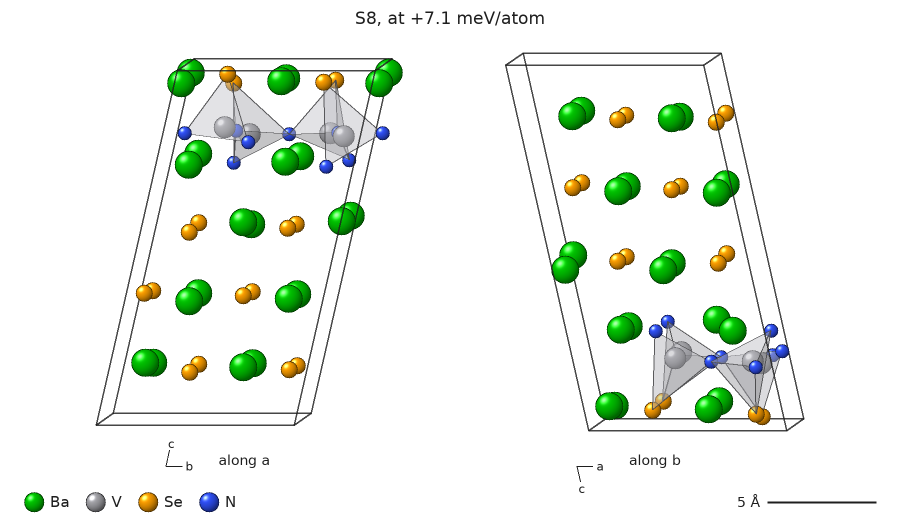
S8, at +7.1 meV/atom, seen along a (left) and along b (right), with its conventional cell outlined. Polyhedra are drawn round V, and the bonds of Ba are left out.

S9, with 48 atoms in the cell that was calculated:
P1; a 6.496, b 6.496, c 33.335, α 88.4, β 88.4, γ 90.0
Ba 0.489 0.420 0.489
Ba 0.048 0.946 0.288
Ba 0.862 0.998 0.178
Ba 0.431 0.368 0.678
Ba 0.425 0.003 0.885
Ba 0.912 0.997 0.989
Ba 0.905 0.484 0.094
Ba 0.450 0.554 0.788
Ba 0.474 0.900 0.587
Ba 0.009 0.435 0.392
Ba 0.986 0.922 0.489
Ba 0.541 0.479 0.301
Ba 0.354 0.460 0.190
Ba 0.393 0.978 0.087
Ba 0.931 0.515 0.892
Ba 0.417 0.492 0.989
Ba 0.912 0.047 0.801
Ba 0.964 0.861 0.690
Ba 0.969 0.412 0.594
Ba 0.497 0.941 0.385
V 0.435 0.071 0.753
V 0.837 0.476 0.225
V 0.939 0.343 0.725
V 0.565 0.971 0.253
Se 0.917 0.497 0.990
Se 0.465 0.843 0.691
Se 0.472 0.400 0.584
Se 0.996 0.935 0.388
Se 0.486 0.920 0.488
Se 0.066 0.445 0.288
Se 0.893 0.983 0.084
Se 0.432 0.502 0.888
Se 0.412 0.992 0.988
Se 0.951 0.572 0.788
Se 0.974 0.913 0.591
Se 0.509 0.437 0.394
Se 0.989 0.423 0.490
Se 0.336 0.959 0.191
Se 0.407 0.477 0.091
Se 0.926 0.016 0.894
N 0.459 0.967 0.802
N 0.184 0.194 0.741
N 0.715 0.726 0.238
N 0.941 0.451 0.177
N 0.685 0.220 0.738
N 0.978 0.447 0.677
N 0.688 0.226 0.241
N 0.461 0.933 0.302
Ba has 6 Se/N at 2.73–3.71 Å (uncounted ones from 3.36); V has 4 Se/N at 1.74–2.61 Å.
Volume 29.28 Å³/atom. Energy +7.2 meV/atom.
By those neighbours, the Ba polyhedra share corners and edges with one another and form a three-dimensional network; the V polyhedra share corners with one another and form chains. All the bonds between cations and anions together form a three-dimensional network.

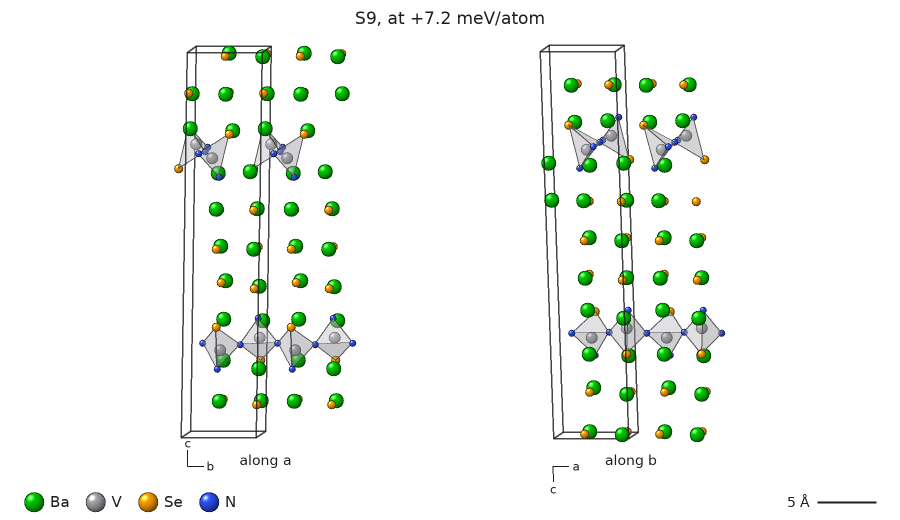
S9, at +7.2 meV/atom, seen along a (left) and along b (right), with its conventional cell outlined. Polyhedra are drawn round V, and the bonds of Ba are left out.

S10, with 48 atoms in the cell that was calculated:
P1; a 9.221, b 9.278, c 17.473, α 76.8, β 76.4, γ 89.9
Ba 0.677 0.266 0.656
Ba 0.341 0.926 0.857
Ba 0.495 0.124 0.042
Ba 0.360 0.920 0.264
Ba 0.515 0.600 0.455
Ba 0.674 0.759 0.661
Ba 0.836 0.928 0.860
Ba 0.506 0.585 0.056
Ba 0.356 0.473 0.280
Ba 0.021 0.608 0.449
Ba 0.180 0.763 0.657
Ba 0.845 0.429 0.850
Ba 0.999 0.589 0.051
Ba 0.864 0.381 0.271
Ba 0.014 0.091 0.463
Ba 0.177 0.261 0.662
Ba 0.329 0.424 0.867
Ba 0.022 0.098 0.058
Ba 0.795 0.916 0.279
Ba 0.518 0.103 0.451
V 0.229 0.328 0.142
V 0.601 0.279 0.187
V 0.692 0.667 0.200
V 0.100 0.680 0.201
Se 0.089 0.682 0.856
Se 0.424 0.512 0.660
Se 0.774 0.331 0.042
Se 0.767 0.347 0.460
Se 0.090 0.172 0.861
Se 0.931 0.515 0.654
Se 0.259 0.340 0.467
Se 0.759 0.844 0.467
Se 0.589 0.183 0.852
Se 0.925 0.011 0.660
Se 0.261 0.844 0.065
Se 0.268 0.852 0.460
Se 0.588 0.673 0.861
Se 0.429 0.013 0.658
Se 0.736 0.857 0.062
Se 0.080 0.121 0.250
N 0.232 0.324 0.042
N 0.163 0.498 0.172
N 0.420 0.283 0.163
N 0.625 0.157 0.275
N 0.649 0.489 0.187
N 0.565 0.710 0.283
N 0.899 0.688 0.204
N 0.157 0.691 0.287
Ba has 4 to 7 Se/N at 2.72–3.57 Å (uncounted ones from 3.31); V has 4 Se/N at 1.73–2.63 Å.
Volume 29.43 Å³/atom. Energy +8.0 meV/atom.
By those neighbours, the Ba polyhedra share corners and edges with one another and form a three-dimensional network; the V polyhedra share corners with one another and form chains. All the bonds between cations and anions together form a three-dimensional network.

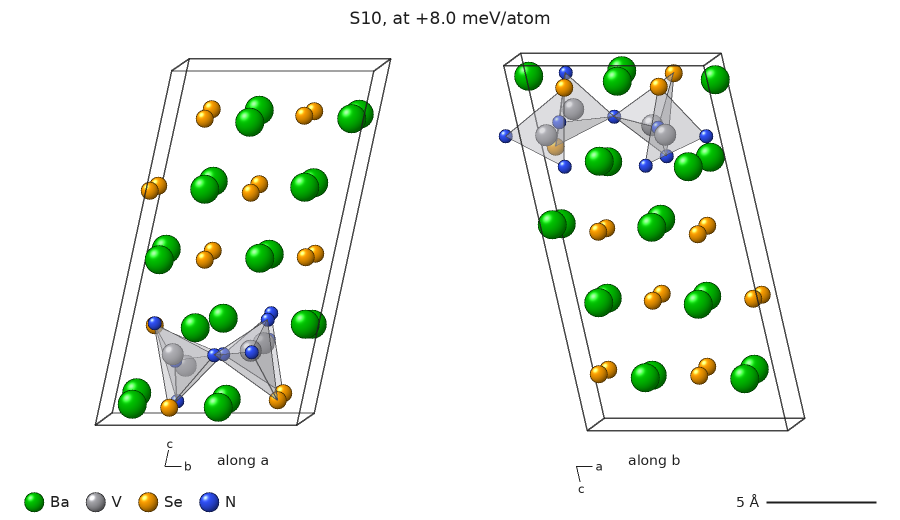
S10, at +8.0 meV/atom, seen along a (left) and along b (right), with its conventional cell outlined. Polyhedra are drawn round V, and the bonds of Ba are left out.

S11, with 48 atoms in the cell that was calculated:
P1; a 6.402, b 6.595, c 33.443, α 89.8, β 90.0, γ 89.9
Ba 0.467 0.468 0.513
Ba 0.969 0.100 0.199
Ba 0.993 0.901 0.306
Ba 0.483 0.486 0.321
Ba 0.467 0.094 0.099
Ba 0.969 0.962 0.506
Ba 0.967 0.464 0.405
Ba 0.462 0.584 0.211
Ba 0.471 0.969 0.415
Ba 0.965 0.597 0.105
Ba 0.966 0.096 0.002
Ba 0.463 0.427 0.710
Ba 0.485 0.629 0.819
Ba 0.466 0.108 0.906
Ba 0.967 0.455 0.606
Ba 0.466 0.599 0.008
Ba 0.984 0.935 0.695
Ba 0.964 0.137 0.804
Ba 0.969 0.594 0.902
Ba 0.470 0.969 0.613
V 0.455 0.079 0.265
V 0.955 0.378 0.281
V 0.974 0.646 0.771
V 0.474 0.917 0.743
Se 0.967 0.462 0.508
Se 0.473 0.074 0.191
Se 0.466 0.469 0.416
Se 0.967 0.098 0.101
Se 0.469 0.968 0.509
Se 0.964 0.603 0.214
Se 0.972 0.965 0.405
Se 0.465 0.592 0.107
Se 0.466 0.100 0.002
Se 0.963 0.409 0.708
Se 0.966 0.092 0.903
Se 0.466 0.471 0.611
Se 0.966 0.596 0.006
Se 0.463 0.156 0.804
Se 0.468 0.608 0.912
Se 0.969 0.954 0.601
N 0.226 0.237 0.274
N 0.425 0.831 0.282
N 0.729 0.217 0.273
N 0.934 0.517 0.325
N 0.726 0.789 0.756
N 0.954 0.547 0.819
N 0.227 0.775 0.758
N 0.454 0.017 0.695
Ba has 5 to 7 Se/N at 2.63–3.67 Å (uncounted ones from 3.30); V has 4 Se/N at 1.73–2.69 Å.
Volume 29.41 Å³/atom. Energy +9.3 meV/atom.
By those neighbours, the Ba polyhedra share corners, edges and faces with one another and form a three-dimensional network; the V polyhedra share corners with one another and form chains. All the bonds between cations and anions together form a three-dimensional network.

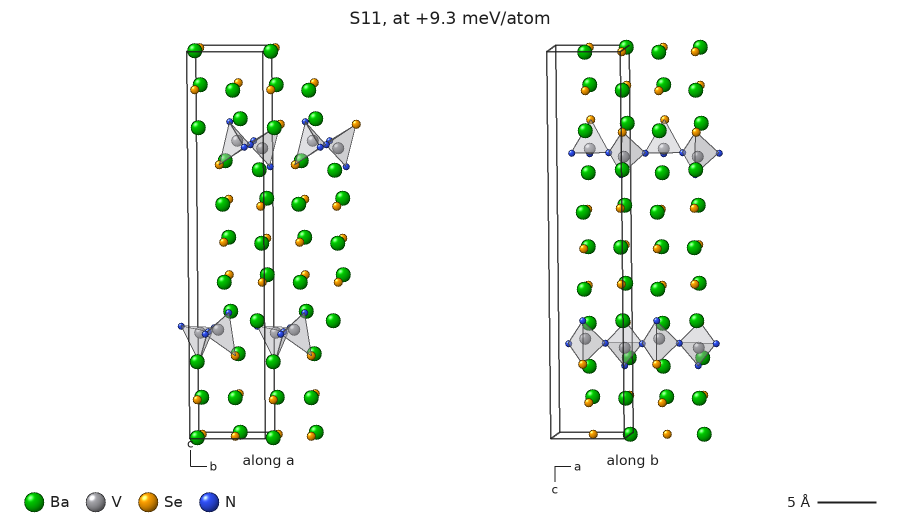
S11, at +9.3 meV/atom, seen along a (left) and along b (right), with its conventional cell outlined. Polyhedra are drawn round V, and the bonds of Ba are left out.

S12, with 24 atoms in the cell that was calculated:
C2; a 33.311, b 6.423, c 6.711, α 90.0, β 98.3, γ 90.0
Ba 4c 0.159 0.893 0.358
Ba 4c 0.263 0.345 0.167
Ba 4c 0.046 0.891 0.783
Ba 4c 0.447 0.891 0.711
Ba 4c 0.143 0.391 0.855
V 4c 0.273 0.876 0.421
Se 4c 0.455 0.891 0.219
Se 4c 0.345 0.890 0.640
Se 4c 0.144 0.892 0.859
Se 4c 0.445 0.391 0.711
N 4c 0.247 0.112 0.511
N 4c 0.220 0.412 0.825
Ba has 5 or 6 Se/N at 2.57–3.47 Å (uncounted ones from 3.28); V has 4 Se/N at 1.72–2.63 Å.
Volume 29.61 Å³/atom. Energy +9.9 meV/atom.
By those neighbours, the Ba polyhedra share corners and edges with one another and form a three-dimensional network; the V polyhedra share corners with one another and form chains. All the bonds between cations and anions together form a three-dimensional network.

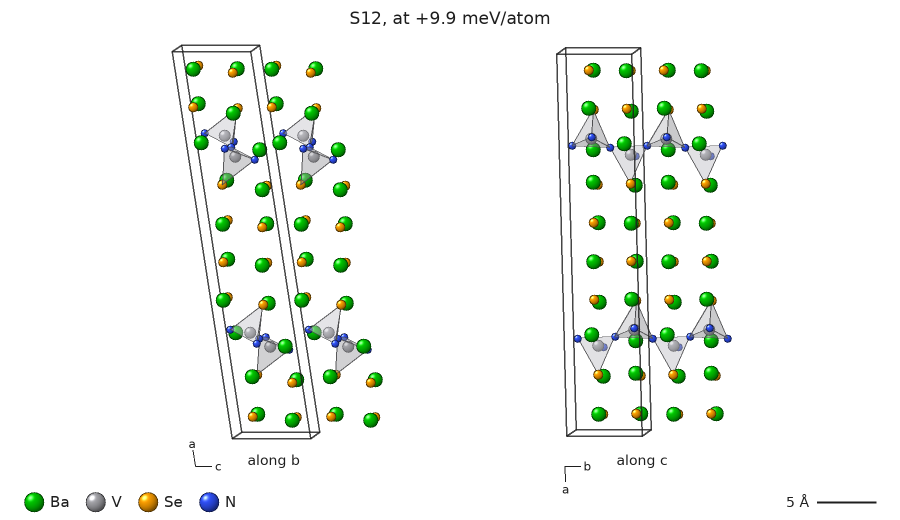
S12, at +9.9 meV/atom, seen along b (left) and along c (right), with its conventional cell outlined. Polyhedra are drawn round V, and the bonds of Ba are left out.

S13, with 48 atoms in the cell that was calculated:
C2/c; a 33.361, b 6.411, c 13.421, α 90.0, β 98.3, γ 90.0
Ba 8f 0.159 0.006 0.678
Ba 8f 0.264 0.502 0.584
Ba 8f 0.046 0.003 0.391
Ba 8f 0.447 0.000 0.356
Ba 8f 0.143 0.511 0.428
V 8f 0.273 0.977 0.710
Se 8f 0.455 0.997 0.609
Se 8f 0.345 0.995 0.319
Se 8f 0.143 0.012 0.430
Se 8f 0.445 0.500 0.355
N 8f 0.252 0.270 0.256
N 8f 0.220 0.547 0.413
Ba has 5 or 6 Se/N at 2.56–3.49 Å (uncounted ones from 3.30); V has 4 Se/N at 1.72–2.63 Å.
Volume 29.59 Å³/atom. Energy +10.9 meV/atom.
By those neighbours, the Ba polyhedra share corners and edges with one another and form a three-dimensional network; the V polyhedra share corners with one another and form chains. All the bonds between cations and anions together form a three-dimensional network.

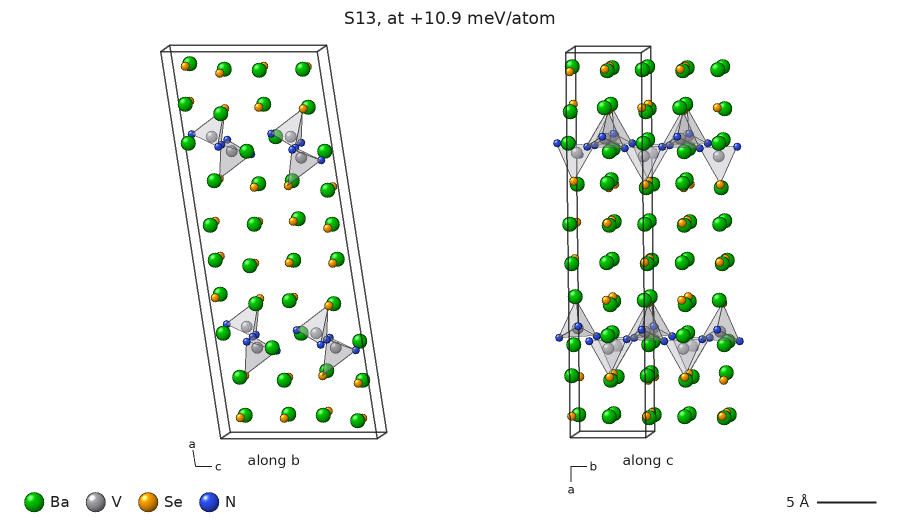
S13, at +10.9 meV/atom, seen along b (left) and along c (right), with its conventional cell outlined. Polyhedra are drawn round V, and the bonds of Ba are left out.

S14, with 48 atoms in the cell that was calculated:
P1; a 6.488, b 6.502, c 33.297, α 91.0, β 90.1, γ 90.0
Ba 0.473 0.490 0.500
Ba 0.965 0.940 0.297
Ba 0.000 0.134 0.186
Ba 0.435 0.572 0.802
Ba 0.958 0.581 0.900
Ba 0.970 0.092 0.997
Ba 0.474 0.094 0.103
Ba 0.516 0.488 0.690
Ba 0.974 0.501 0.600
Ba 0.470 0.974 0.401
Ba 0.973 0.993 0.496
Ba 0.501 0.445 0.311
Ba 0.464 0.640 0.201
Ba 0.966 0.607 0.097
Ba 0.473 0.080 0.901
Ba 0.465 0.588 0.001
Ba 0.995 0.071 0.801
Ba 0.938 0.988 0.687
Ba 0.473 0.000 0.601
Ba 0.976 0.487 0.395
V 0.066 0.505 0.729
V 0.484 0.155 0.235
V 0.382 0.005 0.730
V 0.984 0.425 0.263
Se 0.471 0.088 0.000
Se 0.929 0.570 0.802
Se 0.471 0.500 0.597
Se 0.970 0.989 0.396
Se 0.973 0.494 0.498
Se 0.465 0.919 0.297
Se 0.971 0.106 0.093
Se 0.457 0.581 0.901
Se 0.964 0.592 0.999
Se 0.500 0.071 0.804
Se 0.975 0.001 0.594
Se 0.474 0.474 0.404
Se 0.473 0.989 0.499
Se 0.963 0.659 0.200
Se 0.466 0.592 0.101
Se 0.975 0.082 0.899
N 0.920 0.535 0.685
N 0.245 0.763 0.734
N 0.737 0.277 0.247
N 0.452 0.054 0.186
N 0.201 0.262 0.733
N 0.532 0.034 0.687
N 0.237 0.303 0.250
N 0.954 0.526 0.311
Ba has 5 or 6 Se/N at 2.64–3.69 Å (uncounted ones from 3.35); V has 4 Se/N at 1.73–2.63 Å.
Volume 29.26 Å³/atom. Energy +11.1 meV/atom.
By those neighbours, the Ba polyhedra share corners and edges with one another and form a three-dimensional network; the V polyhedra share corners with one another and form chains. All the bonds between cations and anions together form a three-dimensional network.

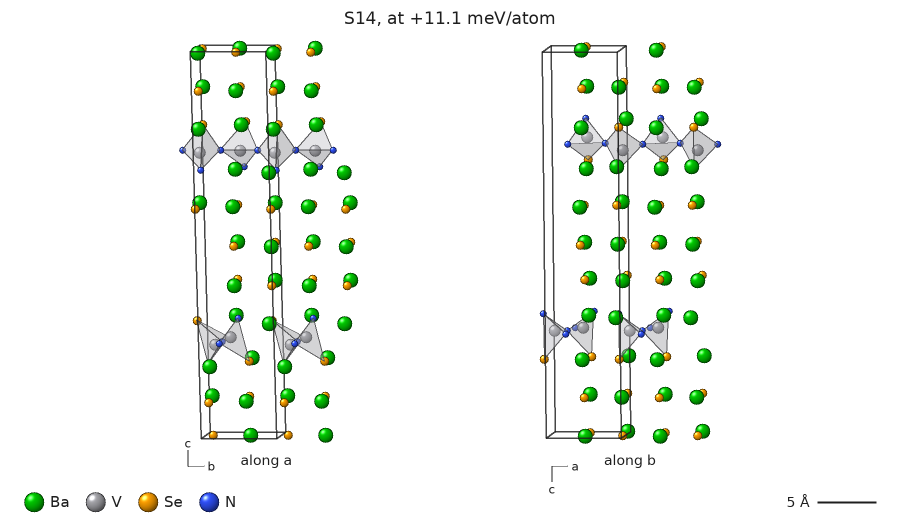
S14, at +11.1 meV/atom, seen along a (left) and along b (right), with its conventional cell outlined. Polyhedra are drawn round V, and the bonds of Ba are left out.

S15, with 48 atoms in the cell that was calculated:
P1; a 6.403, b 6.595, c 33.499, α 89.8, β 89.9, γ 89.9
Ba 0.971 0.968 0.509
Ba 0.971 0.101 0.198
Ba 0.996 0.904 0.305
Ba 0.485 0.489 0.319
Ba 0.469 0.094 0.097
Ba 0.470 0.466 0.508
Ba 0.473 0.970 0.413
Ba 0.463 0.587 0.209
Ba 0.968 0.467 0.404
Ba 0.967 0.599 0.105
Ba 0.969 0.101 0.005
Ba 0.966 0.927 0.708
Ba 0.987 0.126 0.817
Ba 0.471 0.095 0.900
Ba 0.469 0.956 0.606
Ba 0.468 0.595 0.003
Ba 0.486 0.438 0.695
Ba 0.465 0.635 0.804
Ba 0.968 0.609 0.907
Ba 0.972 0.469 0.612
V 0.457 0.081 0.264
V 0.957 0.381 0.280
V 0.477 0.146 0.769
V 0.976 0.417 0.742
Se 0.471 0.965 0.508
Se 0.476 0.077 0.189
Se 0.974 0.968 0.405
Se 0.969 0.100 0.102
Se 0.969 0.469 0.507
Se 0.966 0.605 0.213
Se 0.467 0.468 0.412
Se 0.467 0.593 0.104
Se 0.469 0.095 0.000
Se 0.466 0.913 0.707
Se 0.970 0.109 0.910
Se 0.969 0.970 0.608
Se 0.968 0.602 0.006
Se 0.965 0.653 0.804
Se 0.468 0.593 0.903
Se 0.470 0.456 0.602
N 0.228 0.240 0.273
N 0.425 0.834 0.280
N 0.732 0.219 0.272
N 0.937 0.520 0.323
N 0.229 0.288 0.755
N 0.456 0.044 0.817
N 0.729 0.274 0.757
N 0.957 0.518 0.694
Ba has 5 to 7 Se/N at 2.63–3.74 Å (uncounted ones from 3.31); V has 4 Se/N at 1.73–2.69 Å.
Volume 29.47 Å³/atom. Energy +11.3 meV/atom.
By those neighbours, the Ba polyhedra share corners, edges and faces with one another and form a three-dimensional network; the V polyhedra share corners with one another and form chains. All the bonds between cations and anions together form a three-dimensional network.

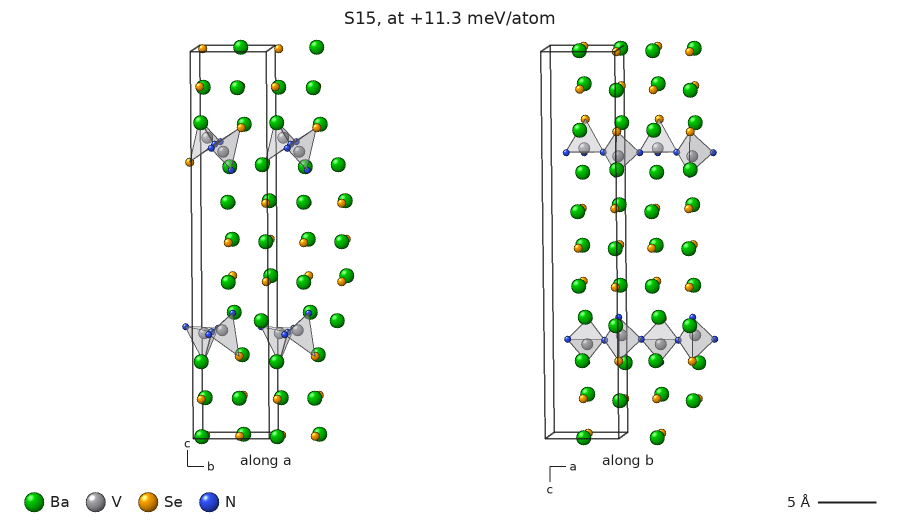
S15, at +11.3 meV/atom, seen along a (left) and along b (right), with its conventional cell outlined. Polyhedra are drawn round V, and the bonds of Ba are left out.

S16, with 24 atoms in the cell that was calculated:
C2/m; a 33.393, b 6.400, c 6.719, α 90.0, β 98.3, γ 90.0
Ba 4i 0.159 0.000 0.856
Ba 4i 0.264 0.500 0.670
Ba 4i 0.046 0.000 0.283
Ba 4i 0.447 0.000 0.211
Ba 4i 0.143 0.500 0.357
V 4i 0.273 0.000 0.920
Se 4i 0.455 0.000 0.718
Se 4i 0.345 0.000 0.137
Se 4i 0.143 0.000 0.359
Se 4i 0.445 0.500 0.211
N 4e 0.250 0.250 0.000
N 4i 0.220 0.500 0.328
Ba has 4 to 6 Se/N at 2.55–3.50 Å (uncounted ones from 3.24); V has 4 Se/N at 1.72–2.63 Å.
Volume 29.60 Å³/atom. Energy +11.4 meV/atom.
By those neighbours, the Ba polyhedra share corners and edges with one another and form a three-dimensional network; the V polyhedra share corners with one another and form chains. All the bonds between cations and anions together form a three-dimensional network.

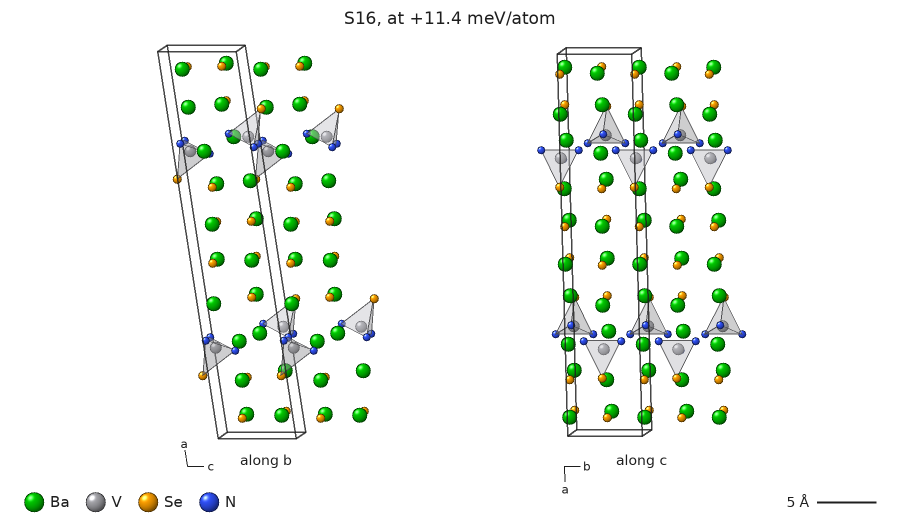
S16, at +11.4 meV/atom, seen along b (left) and along c (right), with its conventional cell outlined. Polyhedra are drawn round V, and the bonds of Ba are left out.

S17, with 48 atoms in the cell that was calculated:
P1; a 6.398, b 13.206, c 17.690, α 108.9, β 90.0, γ 90.1
Ba 0.502 0.096 0.079
Ba 0.003 0.836 0.063
Ba 0.499 0.259 0.880
Ba 0.001 0.010 0.885
Ba 0.477 0.734 0.478
Ba 0.992 0.506 0.456
Ba 0.491 0.427 0.695
Ba 0.012 0.676 0.666
Ba 0.502 0.933 0.276
Ba 0.004 0.178 0.270
Ba 0.501 0.595 0.076
Ba 0.000 0.341 0.070
Ba 0.504 0.760 0.872
Ba 0.999 0.496 0.860
Ba 0.514 0.249 0.473
Ba 0.985 0.002 0.438
Ba 0.498 0.940 0.688
Ba 0.996 0.174 0.671
Ba 0.500 0.433 0.284
Ba 0.000 0.671 0.259
V 0.013 0.861 0.554
V 0.494 0.518 0.549
V 0.993 0.405 0.602
V 0.513 0.997 0.521
Se 0.511 0.693 0.671
Se 0.500 0.682 0.279
Se 0.504 0.183 0.275
Se 0.004 0.916 0.253
Se 0.500 0.015 0.884
Se 0.999 0.253 0.871
Se 0.002 0.094 0.078
Se 0.503 0.843 0.071
Se 0.494 0.170 0.651
Se 0.995 0.937 0.703
Se 0.014 0.246 0.470
Se 0.001 0.426 0.264
Se 0.500 0.512 0.883
Se 0.004 0.750 0.867
Se 0.000 0.589 0.069
Se 0.500 0.345 0.075
N 0.744 0.461 0.578
N 0.035 0.723 0.522
N 0.506 0.520 0.451
N 0.247 0.928 0.534
N 0.738 0.923 0.536
N 0.002 0.389 0.695
N 0.537 0.036 0.436
N 0.245 0.467 0.577
Ba has 5 to 7 Se/N at 2.68–3.83 Å (uncounted ones from 3.30); V has 4 Se/N at 1.73–2.67 Å.
Volume 29.46 Å³/atom. Energy +12.2 meV/atom.
By those neighbours, the Ba polyhedra share corners, edges and faces with one another and form a three-dimensional network; the V polyhedra share corners with one another and form chains. All the bonds between cations and anions together form a three-dimensional network.

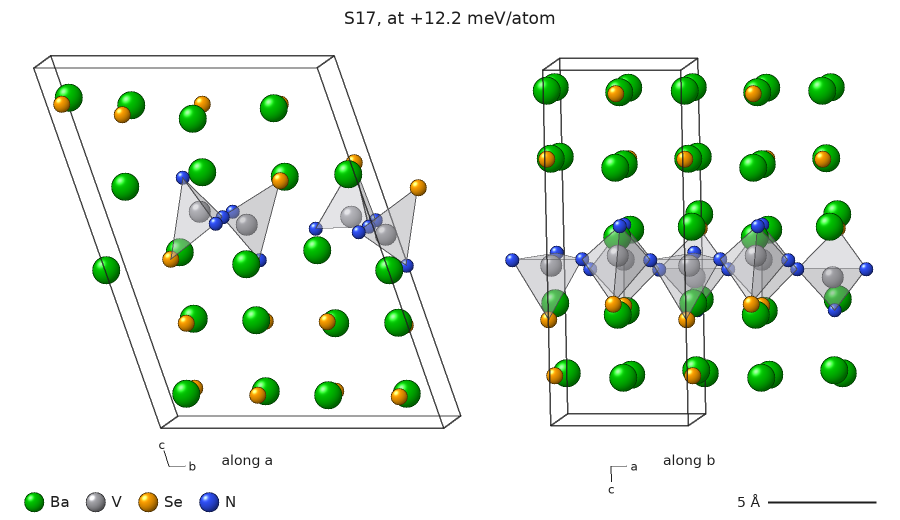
S17, at +12.2 meV/atom, seen along a (left) and along b (right), with its conventional cell outlined. Polyhedra are drawn round V, and the bonds of Ba are left out.

S18, with 24 atoms in the cell that was calculated:
Pc; a 16.630, b 6.601, c 6.404, α 90.0, β 91.0, γ 90.0
Ba 2a 0.992 0.253 0.566
Ba 2a 0.188 0.241 0.076
Ba 2a 0.387 0.282 0.584
Ba 2a 0.612 0.210 0.537
Ba 2a 0.787 0.750 0.557
V 2a 0.531 0.658 0.538
Se 2a 0.191 0.260 0.576
Se 2a 0.990 0.754 0.566
Se 2a 0.384 0.211 0.084
Se 2a 0.799 0.254 0.558
N 2a 0.523 0.484 0.797
N 2a 0.617 0.809 0.566
Ba has 5 or 6 Se/N at 2.65–3.39 Å (uncounted ones from 3.32); V has 4 Se/N at 1.75–2.61 Å.
Volume 29.29 Å³/atom. Energy +12.3 meV/atom.
By those neighbours, the Ba polyhedra share corners and edges with one another and form a three-dimensional network; the V polyhedra share corners with one another and form chains. All the bonds between cations and anions together form a three-dimensional network.

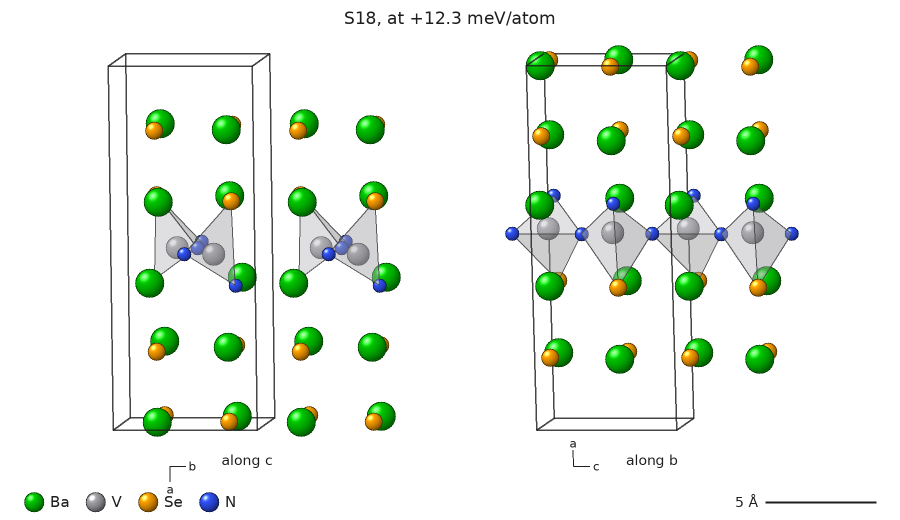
S18, at +12.3 meV/atom, seen along c (left) and along b (right), with its conventional cell outlined. Polyhedra are drawn round V, and the bonds of Ba are left out.

S19, with 24 atoms in the cell that was calculated:
C2/m; a 40.231, b 4.778, c 8.020, α 90.0, β 97.6, γ 90.0
Ba 4i 0.157 0.000 0.013
Ba 4i 0.061 0.500 0.808
Ba 4i 0.155 0.500 0.520
Ba 4i 0.063 0.000 0.267
Ba 4i 0.251 0.000 0.748
V 4g 0.000 0.751 0.000
Se 4i 0.112 0.500 0.151
Se 4i 0.202 0.000 0.385
Se 4i 0.204 0.500 0.881
Se 4i 0.394 0.500 0.354
N 4i 0.467 0.500 0.056
N 4i 0.017 0.500 0.167
Ba has 6 Se/N at 2.73–3.36 Å; V has 4 N at 1.86–1.87 Å; V–V contacts of 2.38–2.40 Å.
Volume 31.84 Å³/atom. Energy +12.5 meV/atom.
By those neighbours, the Ba polyhedra share corners and edges with one another and form a three-dimensional network; the V polyhedra share edges with one another and form chains. All the bonds between cations and anions together form a three-dimensional network.

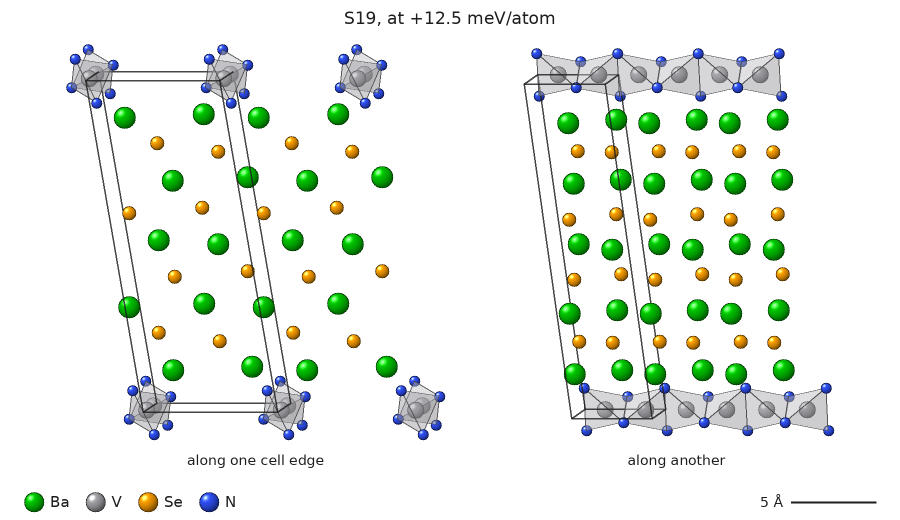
S19, at +12.5 meV/atom, seen along one cell edge (left) and along another (right), with its smallest cell outlined. Polyhedra are drawn round V where four to nine neighbours enclose it, and the bonds of Ba are left out.

S20, with 48 atoms in the cell that was calculated:
P1; a 6.592, b 12.753, c 17.933, α 110.8, β 92.8, γ 90.1
Ba 0.088 0.776 0.992
Ba 0.109 0.121 0.181
Ba 0.155 0.477 0.377
Ba 0.982 0.574 0.594
Ba 0.559 0.677 0.791
Ba 0.588 0.535 0.008
Ba 0.620 0.377 0.195
Ba 0.631 0.231 0.403
Ba 0.563 0.332 0.623
Ba 0.066 0.438 0.815
Ba 0.089 0.277 0.992
Ba 0.109 0.636 0.211
Ba 0.158 0.962 0.376
Ba 0.987 0.084 0.592
Ba 0.563 0.175 0.789
Ba 0.582 0.031 0.000
Ba 0.620 0.879 0.195
Ba 0.673 0.733 0.406
Ba 0.500 0.840 0.624
Ba 0.045 0.929 0.796
V 0.461 0.548 0.536
V 0.148 0.289 0.508
V 0.463 0.051 0.532
V 0.191 0.769 0.474
Se 0.119 0.375 0.185
Se 0.590 0.779 0.997
Se 0.114 0.211 0.362
Se 0.060 0.673 0.791
Se 0.609 0.129 0.197
Se 0.087 0.532 0.003
Se 0.675 0.482 0.408
Se 0.564 0.437 0.812
Se 0.119 0.871 0.184
Se 0.591 0.280 0.997
Se 0.064 0.180 0.790
Se 0.608 0.634 0.207
Se 0.080 0.025 0.988
Se 0.679 0.983 0.405
Se 0.547 0.937 0.811
Se 0.967 0.830 0.596
N 0.322 0.656 0.503
N 0.585 0.611 0.627
N 0.303 0.420 0.528
N 0.916 0.303 0.551
N 0.308 0.161 0.517
N 0.081 0.718 0.377
N 0.593 0.100 0.625
N 0.327 0.907 0.503
Ba has 5 to 7 Se/N at 2.68–3.65 Å (uncounted ones from 3.24); V has 4 Se/N at 1.72–2.63 Å.
Volume 29.32 Å³/atom. Energy +12.8 meV/atom.
By those neighbours, the Ba polyhedra share corners, edges and faces with one another and form a three-dimensional network; the V polyhedra share corners with one another and form chains. All the bonds between cations and anions together form a three-dimensional network.

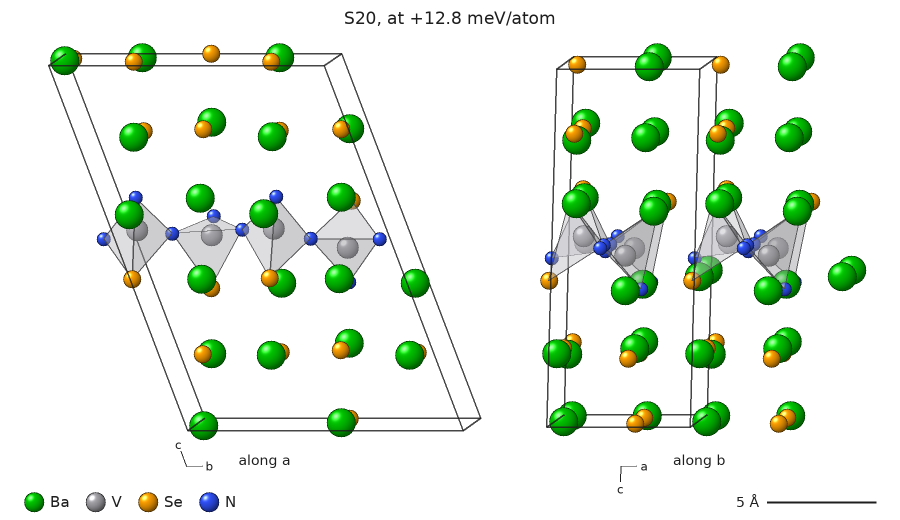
S20, at +12.8 meV/atom, seen along a (left) and along b (right), with its conventional cell outlined. Polyhedra are drawn round V, and the bonds of Ba are left out.

S21, with 48 atoms in the cell that was calculated:
P1; a 6.414, b 6.649, c 33.195, α 88.3, β 89.4, γ 90.0
Ba 0.522 0.236 0.489
Ba 0.991 0.293 0.085
Ba 0.046 0.721 0.297
Ba 0.028 0.251 0.385
Ba 0.488 0.239 0.185
Ba 0.022 0.736 0.486
Ba 0.491 0.776 0.088
Ba 0.988 0.804 0.186
Ba 0.545 0.306 0.297
Ba 0.528 0.753 0.385
Ba 0.496 0.295 0.986
Ba 0.017 0.222 0.587
Ba 0.961 0.915 0.801
Ba 0.003 0.321 0.878
Ba 0.512 0.200 0.695
Ba 0.996 0.801 0.989
Ba 0.517 0.721 0.584
Ba 0.011 0.710 0.680
Ba 0.463 0.608 0.773
Ba 0.500 0.807 0.894
V 0.041 0.176 0.257
V 0.541 0.862 0.258
V 0.993 0.360 0.765
V 0.491 0.164 0.811
Se 0.491 0.275 0.085
Se 0.522 0.736 0.486
Se 0.989 0.310 0.182
Se 0.027 0.754 0.390
Se 0.991 0.795 0.088
Se 0.022 0.237 0.488
Se 0.487 0.732 0.185
Se 0.527 0.248 0.391
Se 0.516 0.220 0.591
Se 0.496 0.795 0.991
Se 0.010 0.205 0.693
Se 0.002 0.807 0.893
Se 0.017 0.721 0.584
Se 0.996 0.302 0.983
Se 0.513 0.713 0.681
Se 0.500 0.312 0.883
N 0.782 0.003 0.253
N 0.012 0.323 0.299
N 0.282 0.036 0.253
N 0.514 0.703 0.300
N 0.729 0.276 0.786
N 0.030 0.614 0.757
N 0.228 0.250 0.791
N 0.526 0.909 0.818
Ba has 5 or 6 Se/N at 2.55–3.50 Å (uncounted ones from 3.28); V has 4 Se/N at 1.72–2.63 Å.
Volume 29.48 Å³/atom. Energy +12.8 meV/atom.

S22, with 48 atoms in the cell that was calculated:
P1; a 6.412, b 6.642, c 33.714, α 93.7, β 90.0, γ 90.0
Ba 0.527 0.763 0.721
Ba 0.005 0.959 0.812
Ba 0.034 0.089 0.689
Ba 0.507 0.059 0.601
Ba 0.504 0.970 0.911
Ba 0.506 0.525 0.505
Ba 0.500 0.427 0.810
Ba 0.007 0.554 0.596
Ba 0.006 0.025 0.498
Ba 0.004 0.479 0.911
Ba 0.004 0.009 0.006
Ba 0.009 0.923 0.302
Ba 0.986 0.091 0.194
Ba 0.503 0.034 0.111
Ba 0.507 0.986 0.404
Ba 0.505 0.503 0.009
Ba 0.487 0.439 0.316
Ba 0.508 0.607 0.208
Ba 0.006 0.547 0.105
Ba 0.003 0.497 0.398
V 0.514 0.288 0.708
V 0.011 0.527 0.743
V 0.498 0.127 0.241
V 0.999 0.404 0.269
Se 0.506 0.023 0.500
Se 0.505 0.934 0.814
Se 0.006 0.053 0.594
Se 0.004 0.979 0.910
Se 0.006 0.526 0.500
Se 0.003 0.466 0.817
Se 0.507 0.562 0.603
Se 0.504 0.469 0.911
Se 0.504 0.002 0.010
Se 0.509 0.904 0.302
Se 0.004 0.046 0.101
Se 0.007 0.999 0.399
Se 0.005 0.510 0.009
Se 0.009 0.626 0.208
Se 0.506 0.532 0.110
Se 0.505 0.487 0.409
N 0.779 0.392 0.722
N 0.474 0.069 0.679
N 0.275 0.405 0.728
N 0.002 0.782 0.738
N 0.745 0.273 0.256
N 0.519 0.011 0.194
N 0.246 0.258 0.254
N 0.019 0.520 0.316
Ba has 4 to 6 Se/N at 2.57–3.62 Å (uncounted ones from 3.10); V has 3 or 4 Se/N at 1.72–2.60 Å.
Volume 29.85 Å³/atom. Energy +12.9 meV/atom.

S23, with 48 atoms in the cell that was calculated:
P1; a 6.605, b 12.763, c 17.796, α 110.8, β 92.2, γ 90.1
Ba 0.733 0.384 0.290
Ba 0.753 0.732 0.491
Ba 0.251 0.490 0.502
Ba 0.280 0.835 0.694
Ba 0.337 0.688 0.905
Ba 0.664 0.535 0.101
Ba 0.770 0.592 0.708
Ba 0.817 0.921 0.877
Ba 0.252 0.293 0.119
Ba 0.229 0.636 0.291
Ba 0.713 0.890 0.300
Ba 0.754 0.237 0.492
Ba 0.241 0.990 0.502
Ba 0.280 0.335 0.694
Ba 0.244 0.184 0.896
Ba 0.667 0.045 0.098
Ba 0.757 0.082 0.687
Ba 0.817 0.434 0.880
Ba 0.174 0.804 0.125
Ba 0.232 0.135 0.290
V 0.137 0.512 0.034
V 0.858 0.731 0.976
V 0.137 0.011 0.030
V 0.823 0.258 0.022
Se 0.269 0.591 0.706
Se 0.341 0.940 0.901
Se 0.732 0.636 0.294
Se 0.750 0.486 0.495
Se 0.780 0.830 0.686
Se 0.254 0.737 0.497
Se 0.230 0.393 0.307
Se 0.735 0.172 0.872
Se 0.253 0.087 0.699
Se 0.339 0.434 0.902
Se 0.640 0.789 0.099
Se 0.735 0.136 0.292
Se 0.740 0.985 0.493
Se 0.780 0.334 0.688
Se 0.255 0.237 0.497
Se 0.214 0.896 0.312
N 0.264 0.567 0.127
N 0.994 0.867 0.002
N 0.988 0.122 0.017
N 0.743 0.680 0.879
N 0.656 0.288 0.102
N 0.268 0.054 0.124
N 0.984 0.375 0.023
N 0.998 0.619 0.004
Ba has 5 to 7 Se/N at 2.68–3.73 Å (uncounted ones from 3.26); V has 4 Se/N at 1.72–2.62 Å.
Volume 29.19 Å³/atom. Energy +13.0 meV/atom.

S24, with 24 atoms in the cell that was calculated:
P21; a 6.719, b 6.424, c 16.568, α 90.0, β 93.1, γ 90.0
Ba 2a 0.987 0.973 0.901
Ba 2a 0.486 0.473 0.901
Ba 2a 0.654 0.023 0.475
Ba 2a 0.048 0.971 0.318
Ba 2a 0.535 0.473 0.288
V 2a 0.899 0.491 0.454
Se 2a 0.530 0.971 0.292
Se 2a 0.041 0.474 0.309
Se 2a 0.014 0.973 0.105
Se 2a 0.514 0.472 0.095
N 2a 0.014 0.255 0.506
N 2a 0.646 0.452 0.440
Ba has 5 or 6 Se/N at 2.56–3.54 Å (uncounted ones from 3.62); V has 4 Se/N at 1.72–2.64 Å.
Volume 29.75 Å³/atom. Energy +14.2 meV/atom.

The lowest state's formation energy from the elements is -1.835 eV per atom. It lies at +139.4 meV/atom against the lowest mixture of the competing phases that were tried. At 0 K in this potential, Ba5VSe4N2 is unstable against decomposition into Ba2VN3, VN and BaSe. In this potential, at 100, 200, 300, 450, 600, 750 and 900 K Ba5VSe4N2 is unstable, and would split into Ba2VN3, BaSe and VN.
